# Polymorphs under pressure: SrSn3PbTe9, polymorph F1

DFT here is VASP in r²SCAN+rVV10.

The nominal charges in SrSn3PbTe9 are Sr +2, Sn +4, Pb +4 and Te -2.

## The polymorphs of SrSn3PbTe9 under pressure

Pressure favours the denser polymorph, since its free energy rises at a rate equal to its volume. All are counted from F1, which has the lowest free energy at 300 K among those calculated in DFT, though it need not have the lowest static energy. To first order, one that lies ΔF above it and differs in volume by ΔV overtakes it at P = −ΔF/ΔV, where one GPa times one Å³ is 6.2415 meV. The static energy ΔE gives a second estimate, without vibrations or the orderings' entropy.

No new runs are needed for this. A static energy is that of the polymorph's lowest state, as it was relaxed for the ranking in r²SCAN+rVV10, with no spin–orbit coupling, and a volume is the mean over its states by their shares at 300 K. The free energies are those of the polymorphs' ranking, which adds the learned potential's harmonic vibrations and the orderings' entropy to DFT's energies. A relaxation settles a volume only roughly, so a ΔV within a chosen 0.5%, here 0.164 Å³/atom, is taken to leave the crossing unresolved.

| polymorph | volume (Å³/atom) | ΔV (Å³/atom) | ΔF at 300 K (meV/atom) | static ΔE (meV/atom) | crossing at 300 K (GPa) | static crossing (GPa) |
| --- | --- | --- | --- | --- | --- | --- |
| F1 | 32.706 | 0.000 | 0.00 | 0.00 | — | — |
| F3 | 32.765 | +0.059 | +7.48 | +7.79 | unresolved | unresolved |
| S1285 | 32.778 | +0.072 | +20.45 | +20.85 | unresolved | unresolved |

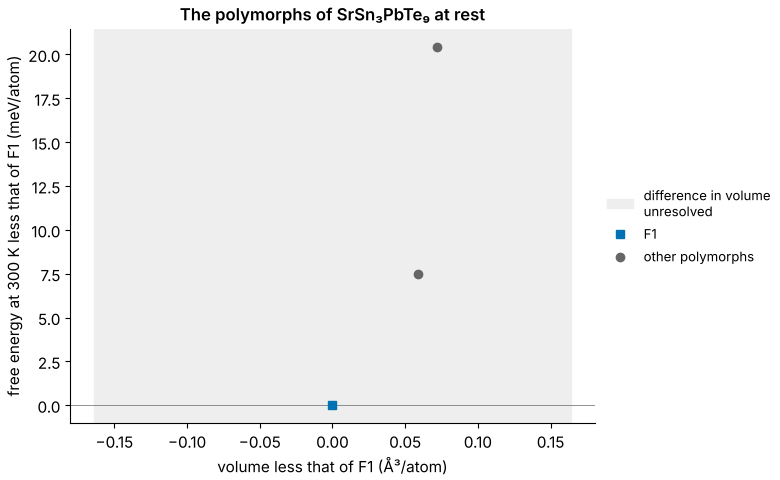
Each polymorph's free energy at 300 K against its static volume, both counted from those of F1. Pressure favours the points to the left.

First order neglects that two polymorphs may compress differently, so it holds only at a pressure that is small beside the bulk modulus. That of F1, as Reuss's bound from its elastic tensor, is 35.4 GPa, and the order is followed to a fifth of it, 7.1 GPa. No polymorph that is more than 0.5% denser overtakes F1 at 300 K up to 7.1 GPa.

### How far to trust it

The thermal terms are the learned potential's and harmonic, which is poor for a polymorph with soft modes, and nothing here measures their error. The volumes are static ones at rest, so thermal expansion is left out. Only polymorphs that were calculated in DFT are compared, so a denser one that is high at rest would be missed, and so would decomposition into other compounds.
